# Raman spectra of a single crystal: CsAlSnAs2, polymorph F1

The nominal charges in CsAlSnAs2 are Cs +1, Al +3, Sn +2 and As -3.

## Ordering F1-1 (C2/m)

It stands for 84% of the polymorph at 300 K. Its modes are its own, so what follows isn't averaged with other orderings.

The modes are from r²SCAN+rVV10, and the response to a field from r²SCAN, in our DFT code.

A single crystal shows a mode's Raman tensor entry by entry. With the laser polarised along i and the analyser along j, a line's area goes as the square of the entry ij, summed over a degenerate mode's partners, times (ν₀ − ν)⁴ (n + 1)/ν, as in a powder. So turning the crystal sorts the lines by symmetry. The tensors are those calculated for the Raman spectrum, in the Cartesian axes of the relaxed cell, and are printed in its log.

The largest area is that of the mode at 145 cm⁻¹ (Ag) in the geometry zz, where the squared entry is 36.7461 Å⁴/amu. With that as 100, at 532 nm and 300 K, the areas are:

| cm⁻¹ | Symmetry | xx | yy | zz | yz | xz | xy |
| --- | --- | --- | --- | --- | --- | --- | --- |
| 33.3 | Ag | 39.2 | 0.7 | 26.8 | 0.0 | 20.7 | 0.0 |
| 39.2 | Bg | 0.0 | 0.0 | 0.0 | 3.2 | 0.0 | 0.1 |
| 44.0 | Ag | 16.6 | 1.3 | 0.3 | 0.0 | 1.4 | 0.0 |
| 47.6 | Bg | 0.0 | 0.0 | 0.0 | 2.5 | 0.0 | 0.4 |
| 59.6 | Ag | 0.2 | 1.2 | 0.4 | 0.0 | 0.0 | 0.0 |
| 61.6 | Bg | 0.0 | 0.0 | 0.0 | 0.0 | 0.0 | 6.5 |
| 66.4 | Ag | 4.0 | 0.2 | 4.7 | 0.0 | 7.9 | 0.0 |
| 86.0 | Ag | 0.0 | 4.8 | 10.5 | 0.0 | 0.9 | 0.0 |
| 87.8 | Bg | 0.0 | 0.0 | 0.0 | 5.8 | 0.0 | 0.6 |
| 92.5 | Ag | 4.1 | 1.2 | 22.8 | 0.0 | 9.4 | 0.0 |
| 100.0 | Ag | 8.8 | 8.4 | 60.9 | 0.0 | 10.4 | 0.0 |
| 117.8 | Bg | 0.0 | 0.0 | 0.0 | 1.9 | 0.0 | 1.4 |
| 121.2 | Ag | 0.3 | 0.2 | 1.1 | 0.0 | 0.0 | 0.0 |
| 145.1 | Ag | 48.4 | 6.6 | 100.0 | 0.0 | 0.2 | 0.0 |
| 178.0 | Ag | 25.9 | 33.7 | 14.3 | 0.0 | 0.6 | 0.0 |
| 185.5 | Bg | 0.0 | 0.0 | 0.0 | 12.8 | 0.0 | 19.7 |
| 189.8 | Ag | 1.4 | 2.0 | 32.0 | 0.0 | 1.0 | 0.0 |
| 190.5 | Bg | 0.0 | 0.0 | 0.0 | 4.4 | 0.0 | 0.2 |
| 194.2 | Ag | 1.9 | 4.9 | 74.7 | 0.0 | 0.7 | 0.0 |
| 205.3 | Ag | 0.1 | 8.1 | 3.8 | 0.0 | 5.4 | 0.0 |
| 214.3 | Ag | 0.5 | 0.9 | 35.1 | 0.0 | 0.0 | 0.0 |
| 280.3 | Ag | 0.0 | 0.2 | 2.2 | 0.0 | 2.9 | 0.0 |
| 309.4 | Bg | 0.0 | 0.0 | 0.0 | 0.0 | 0.0 | 0.5 |
| 326.4 | Bg | 0.0 | 0.0 | 0.0 | 0.3 | 0.0 | 3.6 |
| 327.9 | Ag | 7.7 | 0.2 | 0.1 | 0.0 | 0.1 | 0.0 |
| 342.1 | Ag | 1.8 | 5.1 | 18.8 | 0.0 | 7.5 | 0.0 |
| 357.8 | Ag | 0.1 | 3.4 | 6.7 | 0.0 | 0.3 | 0.0 |

The Raman tensors are static ones, which hold for a laser well below the crystal's electronic transitions. On its k-mesh, r²SCAN+rVV10 gives a gap of 1.13 eV and a smallest direct gap of 1.19 eV. The r²SCAN run for the field gives a gap of 1.15 eV on its own mesh. The laser's 2.33 eV is above every gap calculated here, so the crystal is likely to absorb the light and scatter it resonantly.

These gaps are only a guide to where absorption starts, since semilocal functionals tend to make gaps too small, a k-mesh can miss the band edges, and excitons are left out. The modes' frequencies and symmetries don't depend on the laser, but the strengths are those of scattering far from resonance, and a spectrum measured with this laser may have different ones.

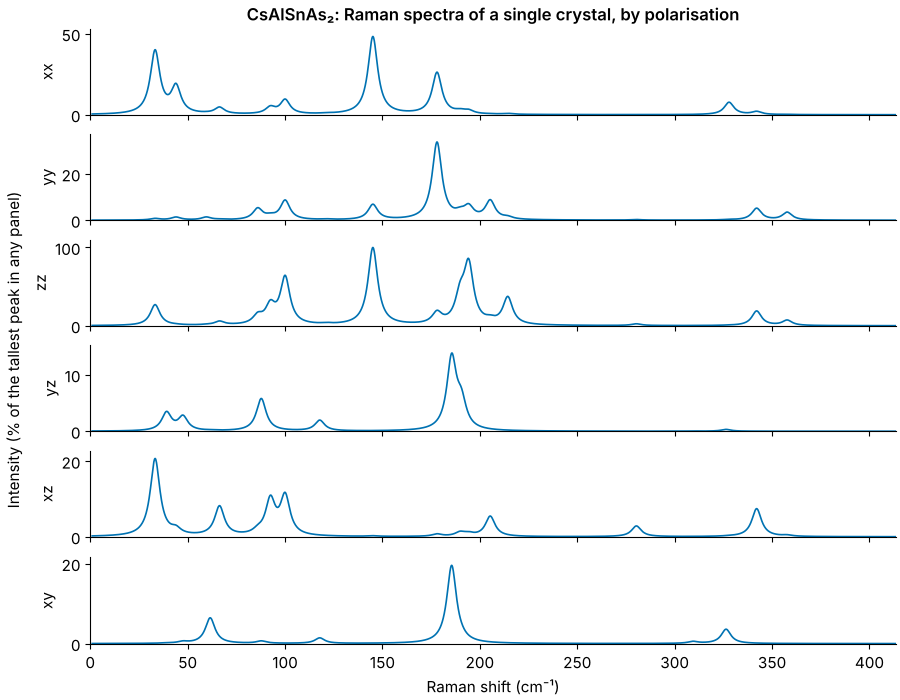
The Raman spectra of a single crystal of ordering F1-1 (C2/m) at 532 nm and 300 K, with resonance left out. Each panel's two letters are the Cartesian axes along which the incoming and the scattered light are polarised, and each has its own scale. Lines are drawn 6 cm⁻¹ wide.

## Ordering F1-3 (P1)

It stands for 16% of the polymorph at 300 K. Its modes are its own, so what follows isn't averaged with other orderings.

The modes are from r²SCAN+rVV10, and the response to a field from r²SCAN, in our DFT code.

A single crystal shows a mode's Raman tensor entry by entry. With the laser polarised along i and the analyser along j, a line's area goes as the square of the entry ij, summed over a degenerate mode's partners, times (ν₀ − ν)⁴ (n + 1)/ν, as in a powder. The tensors are those calculated for the Raman spectrum, in the Cartesian axes of the relaxed cell, and are printed in its log.

The largest area is that of the mode at 144 cm⁻¹ (A) in the geometry zz, where the squared entry is 53.7276 Å⁴/amu. With that as 100, at 532 nm and 300 K, the areas are:

| cm⁻¹ | Symmetry | xx | yy | zz | yz | xz | xy |
| --- | --- | --- | --- | --- | --- | --- | --- |
| 29.5 | A | 2.5 | 0.1 | 0.5 | 0.1 | 0.1 | 0.0 |
| 31.6 | A | 0.2 | 0.5 | 0.0 | 0.1 | 0.0 | 0.0 |
| 32.4 | A | 1.4 | 27.4 | 5.7 | 9.8 | 0.0 | 0.1 |
| 33.5 | A | 0.1 | 33.3 | 6.4 | 12.4 | 0.0 | 0.0 |
| 37.1 | A | 0.0 | 0.0 | 0.0 | 0.0 | 0.1 | 0.1 |
| 38.7 | A | 0.0 | 0.9 | 0.0 | 0.5 | 0.0 | 0.0 |
| 39.2 | A | 0.0 | 0.0 | 0.0 | 0.0 | 3.0 | 0.2 |
| 42.5 | A | 1.1 | 6.3 | 1.8 | 0.9 | 0.0 | 0.0 |
| 43.5 | A | 0.2 | 0.1 | 0.2 | 0.0 | 0.0 | 0.0 |
| 44.3 | A | 1.8 | 16.3 | 0.2 | 1.2 | 0.0 | 0.0 |
| 46.7 | A | 0.0 | 0.0 | 0.0 | 0.0 | 0.1 | 0.0 |
| 47.7 | A | 0.2 | 0.0 | 0.0 | 0.0 | 4.0 | 0.2 |
| 48.5 | A | 1.5 | 0.0 | 0.0 | 0.0 | 0.1 | 0.3 |
| 52.6 | A | 0.0 | 0.0 | 0.0 | 0.0 | 0.0 | 0.0 |
| 53.2 | A | 1.0 | 0.0 | 0.3 | 0.1 | 0.2 | 3.2 |
| 54.5 | A | 0.4 | 0.1 | 2.1 | 0.1 | 0.2 | 0.0 |
| 54.8 | A | 0.1 | 0.4 | 0.8 | 0.2 | 0.0 | 0.0 |
| 55.4 | A | 1.3 | 0.3 | 0.8 | 0.2 | 0.0 | 0.3 |
| 55.9 | A | 0.1 | 0.1 | 1.1 | 0.0 | 0.1 | 0.1 |
| 58.3 | A | 0.1 | 0.9 | 0.1 | 0.2 | 0.0 | 0.0 |
| 59.3 | A | 0.9 | 0.3 | 0.0 | 0.0 | 0.0 | 0.0 |
| 60.3 | A | 0.0 | 0.0 | 0.0 | 0.0 | 0.0 | 2.4 |
| 61.6 | A | 0.2 | 0.3 | 1.0 | 0.1 | 0.0 | 0.2 |
| 63.2 | A | 0.4 | 0.1 | 0.5 | 0.0 | 0.0 | 4.4 |
| 63.5 | A | 0.1 | 0.1 | 0.3 | 0.0 | 0.1 | 1.8 |
| 65.2 | A | 0.1 | 0.0 | 0.1 | 0.0 | 0.0 | 0.0 |
| 66.7 | A | 0.1 | 4.8 | 3.5 | 5.7 | 0.0 | 0.0 |
| 67.5 | A | 0.0 | 0.4 | 0.0 | 1.0 | 0.0 | 0.4 |
| 68.6 | A | 1.1 | 0.4 | 0.1 | 1.9 | 0.1 | 0.0 |
| 70.9 | A | 0.1 | 0.1 | 1.4 | 0.0 | 0.0 | 0.0 |
| 71.7 | A | 0.2 | 0.3 | 1.7 | 0.1 | 0.0 | 0.0 |
| 72.2 | A | 1.3 | 0.0 | 0.8 | 0.2 | 0.0 | 0.2 |
| 74.2 | A | 2.3 | 0.0 | 2.2 | 0.1 | 0.1 | 0.1 |
| 76.4 | A | 0.0 | 0.0 | 0.0 | 0.0 | 1.2 | 0.2 |
| 78.8 | A | 0.8 | 0.2 | 0.3 | 0.0 | 0.3 | 0.0 |
| 80.1 | A | 5.0 | 0.0 | 8.8 | 0.4 | 0.1 | 0.0 |
| 81.1 | A | 0.1 | 0.0 | 1.4 | 0.1 | 0.2 | 0.3 |
| 83.2 | A | 1.6 | 0.0 | 5.7 | 0.5 | 0.0 | 0.0 |
| 83.7 | A | 1.5 | 0.1 | 1.1 | 0.3 | 0.0 | 0.0 |
| 85.6 | A | 0.4 | 0.1 | 2.4 | 0.5 | 0.0 | 0.0 |
| 86.5 | A | 0.0 | 0.1 | 0.0 | 0.0 | 0.0 | 0.0 |
| 87.5 | A | 0.1 | 0.4 | 1.4 | 0.0 | 0.1 | 0.0 |
| 89.3 | A | 0.1 | 0.6 | 9.2 | 1.9 | 0.0 | 0.0 |
| 91.1 | A | 0.1 | 0.0 | 0.2 | 0.0 | 0.3 | 0.6 |
| 94.3 | A | 1.6 | 3.1 | 5.8 | 6.5 | 0.0 | 0.0 |
| 96.7 | A | 1.0 | 5.2 | 5.4 | 7.0 | 0.0 | 0.1 |
| 97.4 | A | 1.9 | 6.1 | 7.3 | 8.3 | 0.0 | 0.2 |
| 100.0 | A | 6.3 | 0.6 | 19.7 | 0.2 | 0.0 | 0.0 |
| 101.0 | A | 6.0 | 2.0 | 21.9 | 1.4 | 0.0 | 0.1 |
| 104.7 | A | 1.3 | 0.1 | 3.3 | 0.0 | 0.0 | 0.0 |
| 104.9 | A | 0.1 | 0.0 | 0.2 | 0.0 | 0.0 | 0.1 |
| 107.1 | A | 0.5 | 0.1 | 7.4 | 1.6 | 0.0 | 0.1 |
| 108.5 | A | 0.0 | 0.0 | 0.0 | 0.1 | 0.1 | 0.1 |
| 112.9 | A | 0.0 | 0.0 | 0.3 | 0.0 | 0.1 | 0.1 |
| 117.8 | A | 0.0 | 0.0 | 0.0 | 0.0 | 2.1 | 1.9 |
| 121.0 | A | 0.3 | 0.1 | 0.9 | 0.1 | 0.0 | 0.0 |
| 123.1 | A | 0.6 | 0.6 | 0.4 | 0.0 | 0.0 | 0.0 |
| 127.2 | A | 0.0 | 0.0 | 0.0 | 0.0 | 0.0 | 0.0 |
| 127.9 | A | 0.0 | 0.0 | 0.1 | 0.0 | 0.0 | 0.1 |
| 130.4 | A | 0.0 | 0.3 | 0.2 | 0.3 | 0.1 | 0.0 |
| 135.0 | A | 0.0 | 0.4 | 0.3 | 0.1 | 0.0 | 0.0 |
| 135.7 | A | 0.1 | 0.0 | 0.3 | 0.0 | 0.0 | 0.0 |
| 144.3 | A | 3.9 | 63.4 | 100.0 | 0.0 | 0.0 | 0.0 |
| 159.9 | A | 0.0 | 0.3 | 0.0 | 0.0 | 0.0 | 0.0 |
| 164.5 | A | 1.5 | 0.6 | 2.9 | 0.0 | 0.0 | 0.0 |
| 166.6 | A | 0.0 | 0.0 | 0.1 | 0.0 | 0.0 | 0.1 |
| 175.6 | A | 0.1 | 0.1 | 0.1 | 0.1 | 0.0 | 0.0 |
| 176.1 | A | 0.0 | 0.0 | 0.0 | 0.0 | 0.1 | 0.0 |
| 178.3 | A | 47.1 | 32.5 | 30.8 | 0.6 | 0.0 | 0.0 |
| 180.5 | A | 0.1 | 0.1 | 0.0 | 0.3 | 0.1 | 0.0 |
| 182.9 | A | 0.0 | 0.0 | 0.0 | 0.0 | 5.9 | 8.0 |
| 185.0 | A | 0.5 | 0.1 | 2.9 | 0.3 | 0.3 | 0.4 |
| 185.4 | A | 0.0 | 0.1 | 0.1 | 0.0 | 7.2 | 9.3 |
| 186.0 | A | 0.4 | 0.2 | 1.0 | 0.0 | 0.1 | 0.1 |
| 186.2 | A | 0.3 | 0.2 | 0.5 | 0.0 | 0.8 | 2.4 |
| 186.9 | A | 0.0 | 0.0 | 0.2 | 0.0 | 0.8 | 1.9 |
| 188.4 | A | 1.8 | 0.2 | 0.1 | 0.0 | 0.0 | 0.0 |
| 188.7 | A | 0.4 | 0.0 | 6.8 | 0.0 | 0.0 | 0.0 |
| 189.0 | A | 2.0 | 0.0 | 36.3 | 0.0 | 0.0 | 0.0 |
| 190.8 | A | 0.0 | 0.0 | 0.0 | 0.0 | 3.2 | 0.5 |
| 191.5 | A | 0.3 | 4.1 | 1.8 | 1.2 | 0.0 | 0.0 |
| 193.3 | A | 15.0 | 0.2 | 36.2 | 0.1 | 0.0 | 0.0 |
| 194.7 | A | 0.0 | 0.1 | 0.1 | 0.0 | 0.1 | 0.3 |
| 197.5 | A | 0.0 | 0.0 | 0.1 | 0.0 | 1.3 | 4.2 |
| 199.0 | A | 3.9 | 1.9 | 5.0 | 0.1 | 0.0 | 0.0 |
| 201.6 | A | 3.9 | 0.0 | 0.0 | 0.2 | 1.4 | 2.7 |
| 202.0 | A | 12.2 | 0.2 | 0.0 | 0.8 | 0.2 | 0.5 |
| 204.9 | A | 11.3 | 0.0 | 20.8 | 4.5 | 0.0 | 0.0 |
| 208.7 | A | 2.2 | 0.5 | 7.7 | 0.9 | 0.0 | 0.1 |
| 209.6 | A | 0.1 | 0.0 | 0.7 | 0.0 | 0.0 | 3.5 |
| 212.2 | A | 0.6 | 1.0 | 30.6 | 0.0 | 0.0 | 0.0 |
| 214.7 | A | 1.7 | 0.3 | 0.4 | 0.5 | 0.0 | 0.0 |
| 219.7 | A | 10.4 | 2.6 | 0.4 | 0.0 | 0.0 | 0.0 |
| 272.6 | A | 0.0 | 0.0 | 0.0 | 0.0 | 0.0 | 0.0 |
| 272.6 | A | 0.0 | 0.0 | 0.0 | 0.0 | 0.0 | 0.0 |
| 279.8 | A | 0.5 | 0.0 | 2.8 | 3.8 | 0.0 | 0.0 |
| 293.7 | A | 0.0 | 0.0 | 0.0 | 0.0 | 0.0 | 0.0 |
| 294.4 | A | 0.0 | 0.0 | 0.0 | 0.0 | 0.0 | 0.0 |
| 295.7 | A | 0.1 | 0.0 | 0.2 | 0.1 | 0.0 | 0.0 |
| 296.9 | A | 0.0 | 0.0 | 0.0 | 0.0 | 0.0 | 0.0 |
| 303.3 | A | 0.0 | 0.0 | 0.0 | 0.0 | 0.1 | 0.4 |
| 309.7 | A | 0.0 | 0.0 | 0.0 | 0.0 | 0.0 | 0.6 |
| 319.4 | A | 0.1 | 0.2 | 2.2 | 0.0 | 0.0 | 0.0 |
| 322.3 | A | 0.3 | 5.3 | 0.6 | 0.0 | 0.0 | 0.1 |
| 322.4 | A | 0.0 | 0.8 | 0.1 | 0.0 | 0.2 | 1.7 |
| 323.5 | A | 0.0 | 0.2 | 0.0 | 0.0 | 0.1 | 0.3 |
| 327.6 | A | 0.0 | 3.7 | 0.0 | 0.1 | 0.0 | 0.0 |
| 331.3 | A | 0.0 | 0.2 | 0.3 | 0.0 | 0.7 | 2.3 |
| 334.1 | A | 0.0 | 1.6 | 1.9 | 0.2 | 0.1 | 0.4 |
| 341.3 | A | 0.0 | 0.0 | 0.0 | 0.0 | 0.4 | 0.1 |
| 342.2 | A | 8.3 | 2.0 | 17.4 | 8.4 | 0.0 | 0.0 |
| 354.6 | A | 0.2 | 1.4 | 8.5 | 0.0 | 0.0 | 0.0 |
| 356.1 | A | 0.1 | 0.5 | 0.3 | 0.2 | 0.0 | 0.0 |
| 357.1 | A | 0.1 | 0.0 | 1.0 | 0.0 | 0.0 | 0.0 |
| 358.1 | A | 0.2 | 0.0 | 1.6 | 0.0 | 0.0 | 0.0 |
| 359.3 | A | 0.2 | 0.0 | 0.0 | 0.0 | 0.0 | 0.0 |
| 365.2 | A | 2.8 | 0.0 | 0.8 | 0.9 | 0.0 | 0.0 |

The polar modes' values are for transverse waves, and a geometry that makes a longitudinal or an oblique wave would shift them.

The Raman tensors are static ones, which hold for a laser well below the crystal's electronic transitions. On its k-mesh, r²SCAN+rVV10 gives a gap of 1.13 eV and a smallest direct gap of 1.18 eV. The r²SCAN run for the field gives a gap of 1.15 eV on its own mesh. The laser's 2.33 eV is above every gap calculated here, so the crystal is likely to absorb the light and scatter it resonantly.

These gaps are only a guide to where absorption starts, since semilocal functionals tend to make gaps too small, a k-mesh can miss the band edges, and excitons are left out. The modes' frequencies and symmetries don't depend on the laser, but the strengths are those of scattering far from resonance, and a spectrum measured with this laser may have different ones.

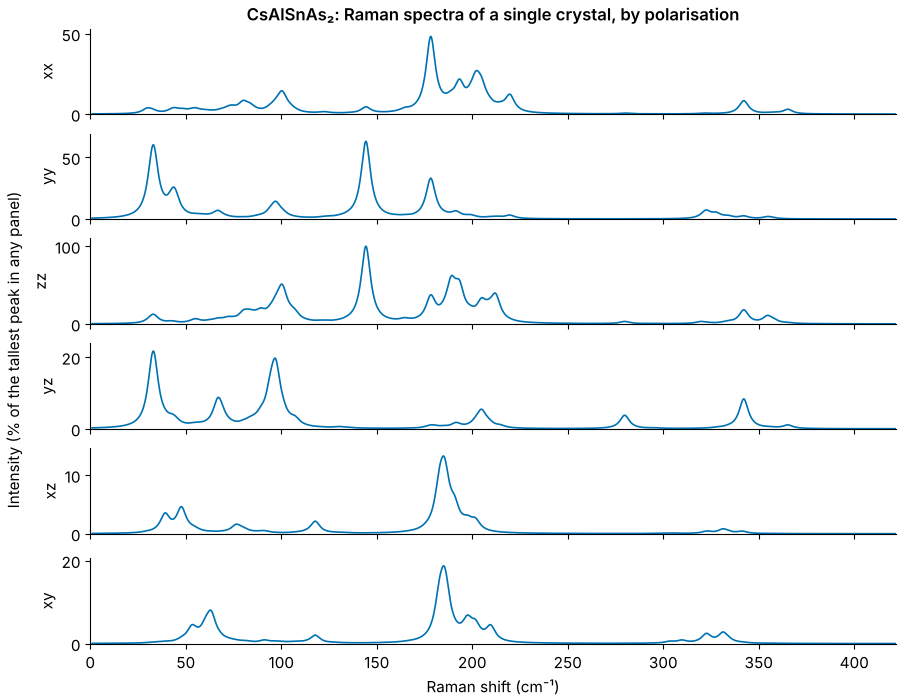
The Raman spectra of a single crystal of ordering F1-3 (P1) at 532 nm and 300 K, with resonance left out. Each panel's two letters are the Cartesian axes along which the incoming and the scattered light are polarised, and each has its own scale. Lines are drawn 6 cm⁻¹ wide.
